# Inelastic neutron scattering: Cs8Sr2Mn2HgPb3Br24, polymorph S594

The nominal charges in Cs8Sr2Mn2HgPb3Br24 are Cs +1, Sr +2, Mn +2, Hg +2, Pb +2 and Br -1.

The phonons here are calculated in the learned interatomic potential that was used for the structure search.

A neutron that creates a phonon loses that phonon's energy, so the scattering at each momentum transfer Q maps the spectrum. For one mode of angular frequency ω and eigenvector e, the strength is |Σ b·exp(−Q·U·Q/2)·(Q·e)/√m|²·(n + 1)·ħ/(2ω). Σ runs over the primitive cell's N atoms, b is the natural element's coherent scattering length in pymatgen's table, U the atom's mean square displacement, m its mass and n the mode's occupation. The dynamical matrix is taken at Q with the atoms' positions in its phases, so e already holds the phase factor through which the atoms interfere. S(Q, E) is the sum of the strengths in an energy bin, averaged over the directions of Q, and divided by N and by the bin's width. Modes under 0.1 THz are left out.

## Polymorph S594

The phonons are the learned potential's, from a supercell of 1200 atoms. In each of 40 shells of Q, 0.25 1/Å thick, 100 vectors were drawn at random. The table gives S(Q, E) in thousandths of fm² per meV and atom, averaged over ranges of Q in 1/Å. Empty rows are skipped. Below the optical modes the scattering comes from few of the vectors, and is the least sure. Warming fills the low modes, but its thermal factor also weakens every one-phonon line, so the warm spectrum can lie under the cold one at high energies.

| Energy (meV) | 20 K, Q 0 to 2 | 20 K, Q 2 to 4 | 20 K, Q 4 to 6 | 20 K, Q 6 to 8 | 20 K, Q 8 to 10 | 300 K, Q 2 to 10 |
| --- | --- | --- | --- | --- | --- | --- |
| 0.0 to 0.7 | 27.5 | 174.9 | 336.6 | 535.9 | 839.3 | 696.2 |
| 0.7 to 1.4 | 34.0 | 278.0 | 632.8 | 985.3 | 1369.2 | 1301.5 |
| 1.4 to 2.1 | 32.6 | 279.2 | 653.6 | 1093.0 | 1417.5 | 1183.8 |
| 2.1 to 2.8 | 31.6 | 267.5 | 598.4 | 1074.8 | 1401.0 | 986.0 |
| 2.8 to 3.5 | 24.9 | 215.7 | 510.6 | 859.1 | 1178.1 | 723.3 |
| 3.5 to 4.2 | 22.8 | 179.9 | 420.5 | 729.4 | 987.1 | 569.9 |
| 4.2 to 4.9 | 22.3 | 163.3 | 406.4 | 693.7 | 942.0 | 483.9 |
| 4.9 to 5.6 | 19.9 | 148.5 | 360.4 | 596.7 | 851.8 | 387.6 |
| 5.6 to 6.3 | 16.0 | 114.0 | 274.0 | 472.0 | 664.3 | 283.0 |
| 6.3 to 7.0 | 14.4 | 103.6 | 257.4 | 431.5 | 614.7 | 247.6 |
| 7.0 to 7.7 | 15.4 | 106.7 | 262.8 | 454.3 | 638.7 | 236.0 |
| 7.7 to 8.4 | 12.9 | 93.5 | 228.2 | 395.9 | 549.6 | 194.9 |
| 8.4 to 9.1 | 11.4 | 76.3 | 200.5 | 331.9 | 475.2 | 159.0 |
| 9.1 to 9.8 | 9.9 | 62.9 | 165.4 | 283.7 | 394.1 | 124.0 |
| 9.8 to 10.5 | 9.2 | 54.5 | 150.0 | 250.4 | 347.8 | 109.3 |
| 10.5 to 11.2 | 7.5 | 49.9 | 125.2 | 218.8 | 303.2 | 95.8 |
| 11.2 to 11.9 | 4.0 | 24.0 | 65.4 | 118.6 | 163.5 | 51.6 |
| 11.9 to 12.6 | 1.7 | 11.9 | 33.4 | 52.7 | 77.3 | 27.9 |
| 12.6 to 13.3 | 4.6 | 30.5 | 76.2 | 134.5 | 196.5 | 66.4 |
| 13.3 to 14.0 | 2.9 | 15.7 | 40.3 | 70.9 | 99.4 | 34.7 |
| 14.0 to 14.7 | 2.7 | 15.1 | 40.4 | 65.3 | 95.3 | 29.8 |
| 14.7 to 15.4 | 2.3 | 12.7 | 28.2 | 56.3 | 82.7 | 22.4 |
| 15.4 to 16.1 | 1.7 | 10.3 | 23.6 | 46.3 | 62.3 | 17.9 |
| 16.1 to 16.8 | 1.7 | 11.5 | 28.1 | 50.2 | 68.9 | 19.5 |
| 16.8 to 17.5 | 2.5 | 13.3 | 34.5 | 59.9 | 82.6 | 24.6 |
| 17.5 to 18.2 | 2.1 | 11.6 | 30.0 | 49.9 | 76.8 | 19.8 |
| 18.2 to 18.9 | 1.3 | 8.1 | 20.4 | 34.2 | 47.1 | 12.9 |
| 18.9 to 19.6 | 1.3 | 7.8 | 20.2 | 34.6 | 51.3 | 13.1 |
| 19.6 to 20.3 | 1.8 | 9.5 | 26.2 | 43.2 | 63.8 | 15.7 |
| 20.3 to 21.0 | 1.5 | 9.6 | 23.6 | 41.1 | 61.2 | 14.9 |
| 21.0 to 21.7 | 1.7 | 9.8 | 25.7 | 45.4 | 63.1 | 15.7 |
| 21.7 to 22.4 | 1.8 | 9.2 | 26.1 | 44.7 | 61.8 | 16.0 |
| 22.4 to 23.1 | 1.4 | 8.6 | 21.8 | 36.6 | 52.5 | 13.2 |
| 23.1 to 23.8 | 1.2 | 7.1 | 17.0 | 29.9 | 43.7 | 10.3 |
| 23.8 to 24.5 | 0.4 | 2.2 | 4.8 | 8.6 | 12.6 | 2.8 |
| 25.2 to 25.9 | 0.5 | 3.7 | 9.9 | 17.3 | 25.7 | 6.1 |
| 25.9 to 26.6 | 1.1 | 4.2 | 12.2 | 23.4 | 33.8 | 7.2 |
| 26.6 to 27.3 | 0.1 | 0.5 | 1.1 | 1.9 | 2.4 | 0.6 |

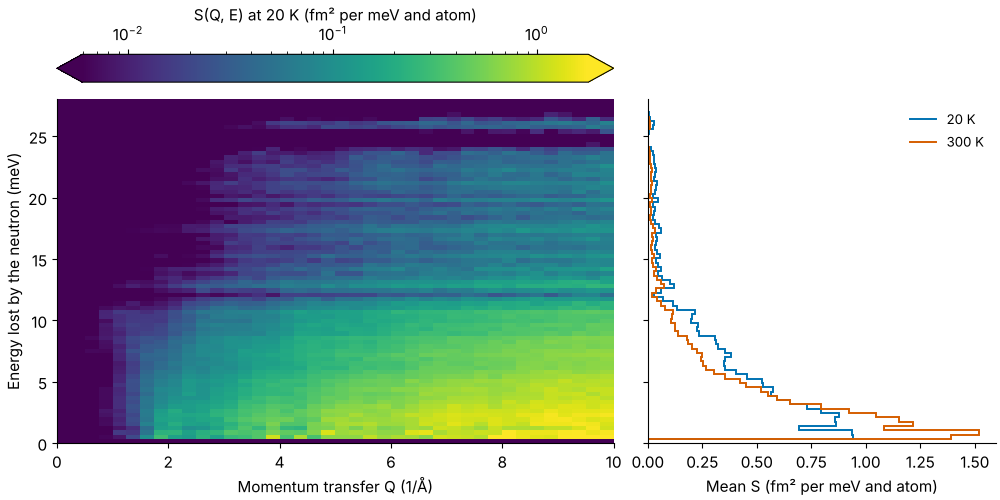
The coherent one-phonon scattering by a powder of S594 at 20 K (left, on a logarithmic scale), and its mean over Q from 2 to 10 1/Å at two temperatures (right). The speckle comes from sampling 100 vectors in each shell of Q.

These are the peaks of the mean spectrum at 20 K. A peak is a bin, 0.35 meV wide, that stands over three combined standard errors above the dip between it and any higher one. The search starts after the first bin that lies wholly above 0.1 THz, and at most the ten highest are listed. The spectrum is highest at 0.9 meV, with S = 0.9373 ±0.0321, but that bin doesn't pass this test, so the table omits it.

| Energy (meV) | THz | S (fm² per meV and atom) | Standard error of S over ten batches of directions |
| --- | --- | --- | --- |
| 2.3 | 0.55 | 0.8747 | ±0.0188 |
| 7.2 | 1.74 | 0.3795 | ±0.0040 |
| 10.7 | 2.58 | 0.2145 | ±0.0024 |
| 12.8 | 3.09 | 0.1195 | ±0.0038 |
| 14.2 | 3.43 | 0.0624 | ±0.0020 |
| 15.2 | 3.68 | 0.0536 | ±0.0019 |
| 16.6 | 4.02 | 0.0442 | ±0.0017 |
| 17.3 | 4.19 | 0.0587 | ±0.0013 |
| 19.8 | 4.78 | 0.0480 | ±0.0013 |
| 21.2 | 5.12 | 0.0437 | ±0.0005 |

## Limits

As a test, six supercells were drawn from the harmonic phonons' own distribution of displacements, with zero-point motion. This is the rms force that the harmonic constants miss in them, as a share of the whole, at the first of 100, 300 and 600 K where it passes 40%. The test's supercell is smaller than the phonons', and has harmonic constants of its own. A large share need not shift an element's mean frequency much.

| T (K) | All atoms of S594 | Mn | Br | Sr | Cs | Hg | Pb |
| --- | --- | --- | --- | --- | --- | --- | --- |
| 300 | 58% | 50% | 57% | 35% | 73% | 53% | 38% |

The bars cover the sampling alone. Incoherent scattering, absorption, scattering by several phonons and the modes' widths are left out, as is which Q and E an instrument can reach. In S594 58% of the rms force at 300 K isn't harmonic, so its values at that temperature and above are rough. No separate long-range electric term is added to the phonons, so the splitting of longitudinal from transverse optical modes is missing at Γ and rough near it. Neutrons are strongly absorbed by natural Hg, and that absorption is left out. The potential has no spins, and magnetic scattering is left out.
